# Thermoelectric transport: Ge2Bi3Sb3F32, polymorph F1

The bands are VASP's, in r²SCAN, with a Hubbard U where the polymorph has one.

The nominal charges in Ge2Bi3Sb3F32 are Ge +4, Bi +3, Sb +5 and F -1.

## Thermoelectric transport in Ge2Bi3Sb3F32 (F1)

The values are those of state F1-1, which stands for the polymorph. The bands, and any rates of scattering, are those of the calculation of the carriers.

### From the bands alone

The Seebeck coefficient S is the mean entropy that a carrier takes with it, over its charge. It depends on how the time between collisions changes with energy, and not on its size, so with few carriers, all of one kind, the bands nearly settle it. Rigid bands are filled to each doping. Two simple models show how much it hangs on the scattering: one time for all carriers, and a rate in proportion to the density of states, as sound waves give. σ/τ is the conductivity for each second of that one time. A mean S is tr(σS)/tr σ, in which each direction counts by its conductivity, so off-diagonal terms can put it outside the three entries shown. The second model's rate can turn the sign of S, which is that model's doing and no prediction. Where heat excites about as many carriers as the doping gives, electrons and holes cancel in S, which then hangs on the gap and on the ratio of their times.

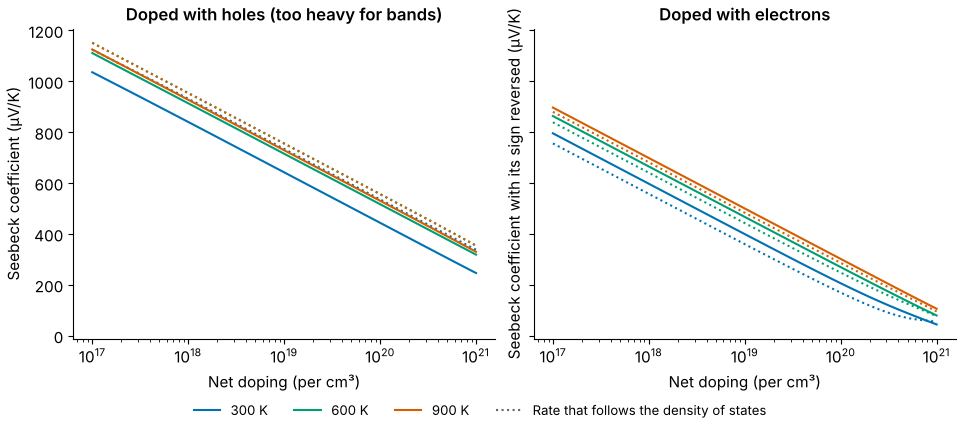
The Seebeck coefficient of Ge2Bi3Sb3F32 (F1) from its bands alone, for grains side by side. Solid lines give every carrier the same time between collisions, and dotted ones a rate of scattering in proportion to the density of states. Where the carriers are too heavy for bands, the values are only formal.

With holes, which are too heavy for band transport, so that these are formal values, BoltzTraP2's sums give the following, with S in μV/K:

| T (K) | Net doping per cm³ | Fermi level into the band (eV) | S xx | S yy | S zz | Mean S | Mean S in the second model | σ/τ (S/(m s)) |
| --- | --- | --- | --- | --- | --- | --- | --- | --- |
| 300 | 10¹⁷ | −0.271 | +1040 | +1031 | +1035 | +1036 | +1124 | 1.11×10¹³ |
| 300 | 3×10¹⁷ | −0.242 | +946 | +939 | +940 | +943 | +1033 | 3.33×10¹³ |
| 300 | 10¹⁸ | −0.211 | +843 | +837 | +836 | +840 | +932 | 1.11×10¹⁴ |
| 300 | 3×10¹⁸ | −0.183 | +749 | +743 | +742 | +746 | +838 | 3.34×10¹⁴ |
| 300 | 10¹⁹ | −0.151 | +645 | +640 | +638 | +642 | +734 | 1.11×10¹⁵ |
| 300 | 3×10¹⁹ | −0.123 | +550 | +545 | +543 | +548 | +640 | 3.34×10¹⁵ |
| 300 | 10²⁰ | −0.091 | +447 | +441 | +439 | +444 | +536 | 1.11×10¹⁶ |
| 300 | 3×10²⁰ | −0.062 | +353 | +346 | +344 | +349 | +441 | 3.30×10¹⁶ |
| 300 | 10²¹ | −0.028 | +251 | +243 | +238 | +246 | +338 | 1.07×10¹⁷ |
| 600 | 10¹⁷ | −0.562 | +1095 | +1130 | +1069 | +1111 | +1152 | 1.34×10¹³ |
| 600 | 3×10¹⁷ | −0.505 | +1000 | +1035 | +976 | +1017 | +1057 | 4.01×10¹³ |
| 600 | 10¹⁸ | −0.443 | +897 | +932 | +875 | +914 | +954 | 1.34×10¹⁴ |
| 600 | 3×10¹⁸ | −0.386 | +802 | +837 | +781 | +819 | +860 | 4.01×10¹⁴ |
| 600 | 10¹⁹ | −0.324 | +698 | +733 | +678 | +715 | +756 | 1.34×10¹⁵ |
| 600 | 3×10¹⁹ | −0.267 | +603 | +639 | +583 | +621 | +661 | 4.02×10¹⁵ |
| 600 | 10²⁰ | −0.204 | +500 | +535 | +479 | +517 | +557 | 1.34×10¹⁶ |
| 600 | 3×10²⁰ | −0.146 | +405 | +441 | +384 | +422 | +462 | 4.04×10¹⁶ |
| 600 | 10²¹ | −0.079 | +300 | +338 | +279 | +319 | +354 | 1.37×10¹⁷ |
| 900 | 10¹⁷ | −0.861 | +1096 | +1139 | +1108 | +1125 | +1151 | 1.60×10¹³ |
| 900 | 3×10¹⁷ | −0.776 | +1001 | +1045 | +1016 | +1031 | +1057 | 4.82×10¹³ |
| 900 | 10¹⁸ | −0.682 | +897 | +941 | +913 | +927 | +953 | 1.61×10¹⁴ |
| 900 | 3×10¹⁸ | −0.597 | +803 | +847 | +819 | +833 | +859 | 4.82×10¹⁴ |
| 900 | 10¹⁹ | −0.504 | +699 | +743 | +715 | +729 | +755 | 1.61×10¹⁵ |
| 900 | 3×10¹⁹ | −0.418 | +604 | +648 | +620 | +634 | +660 | 4.82×10¹⁵ |
| 900 | 10²⁰ | −0.324 | +500 | +544 | +517 | +530 | +556 | 1.61×10¹⁶ |
| 900 | 3×10²⁰ | −0.238 | +405 | +449 | +422 | +435 | +461 | 4.86×10¹⁶ |
| 900 | 10²¹ | −0.139 | +298 | +344 | +318 | +330 | +354 | 1.65×10¹⁷ |

With four different tenths of the k-points left out of the fit, the mean S at 300 K and 10¹⁹ holes per cm³ is +646.4, +642.3, +641.8 and +642.1.

With electrons, BoltzTraP2's sums give the following, with S in μV/K:

| T (K) | Net doping per cm³ | Fermi level into the band (eV) | S xx | S yy | S zz | Mean S | Mean S in the second model | σ/τ (S/(m s)) |
| --- | --- | --- | --- | --- | --- | --- | --- | --- |
| 300 | 10¹⁷ | −0.180 | −813 | −790 | −779 | −796 | −756 | 1.78×10¹⁵ |
| 300 | 3×10¹⁷ | −0.152 | −719 | −695 | −684 | −701 | −661 | 5.34×10¹⁵ |
| 300 | 10¹⁸ | −0.121 | −615 | −591 | −581 | −597 | −558 | 1.78×10¹⁶ |
| 300 | 3×10¹⁸ | −0.092 | −520 | −497 | −486 | −503 | −463 | 5.33×10¹⁶ |
| 300 | 10¹⁹ | −0.060 | −417 | −393 | −383 | −399 | −360 | 1.77×10¹⁷ |
| 300 | 3×10¹⁹ | −0.030 | −324 | −298 | −289 | −306 | −267 | 5.30×10¹⁷ |
| 300 | 10²⁰ | +0.008 | −225 | −195 | −188 | −206 | −169 | 1.74×10¹⁸ |
| 300 | 3×10²⁰ | +0.054 | −143 | −101 | −102 | −123 | −93 | 4.93×10¹⁸ |
| 300 | 10²¹ | +0.142 | −60 | −14 | −14 | −44 | −55 | 1.32×10¹⁹ |
| 600 | 10¹⁷ | −0.411 | −884 | −842 | −837 | −863 | −839 | 1.52×10¹⁵ |
| 600 | 3×10¹⁷ | −0.354 | −790 | −747 | −743 | −769 | −744 | 4.57×10¹⁵ |
| 600 | 10¹⁸ | −0.292 | −686 | −643 | −639 | −665 | −641 | 1.52×10¹⁶ |
| 600 | 3×10¹⁸ | −0.235 | −592 | −549 | −544 | −571 | −546 | 4.56×10¹⁶ |
| 600 | 10¹⁹ | −0.172 | −488 | −445 | −440 | −467 | −443 | 1.52×10¹⁷ |
| 600 | 3×10¹⁹ | −0.114 | −393 | −350 | −346 | −372 | −349 | 4.54×10¹⁷ |
| 600 | 10²⁰ | −0.047 | −290 | −246 | −242 | −270 | −248 | 1.49×10¹⁸ |
| 600 | 3×10²⁰ | +0.024 | −196 | −152 | −148 | −177 | −161 | 4.26×10¹⁸ |
| 600 | 10²¹ | +0.136 | −92 | −62 | −48 | −79 | −76 | 1.19×10¹⁹ |
| 900 | 10¹⁷ | −0.659 | −913 | −878 | −868 | −897 | −880 | 1.31×10¹⁵ |
| 900 | 3×10¹⁷ | −0.574 | −818 | −783 | −774 | −802 | −785 | 3.94×10¹⁵ |
| 900 | 10¹⁸ | −0.481 | −715 | −679 | −670 | −698 | −682 | 1.31×10¹⁶ |
| 900 | 3×10¹⁸ | −0.395 | −620 | −585 | −575 | −604 | −587 | 3.93×10¹⁶ |
| 900 | 10¹⁹ | −0.301 | −516 | −481 | −471 | −500 | −483 | 1.31×10¹⁷ |
| 900 | 3×10¹⁹ | −0.215 | −421 | −386 | −377 | −405 | −389 | 3.91×10¹⁷ |
| 900 | 10²⁰ | −0.117 | −317 | −283 | −273 | −302 | −286 | 1.29×10¹⁸ |
| 900 | 3×10²⁰ | −0.020 | −222 | −190 | −178 | −208 | −194 | 3.70×10¹⁸ |
| 900 | 10²¹ | +0.119 | −115 | −97 | −76 | −106 | −95 | 1.06×10¹⁹ |

With four different tenths of the k-points left out of the fit, the mean S at 300 K and 10¹⁹ electrons per cm³ is −398.9, −399.0, −399.5 and −399.2.

### Limits

The error bar on a Seebeck coefficient from the bands alone is its largest change when a tenth of the k-points is left out of the fit. That covers the sampling alone, and not the functional or the model. Along [−1 2 −1] the electrons' mass is over 3, so their motion that way would be by hopping, and band transport's values along it aren't to be believed. Spin–orbit coupling is left out of F1-1, though heavy elements make up much of a band edge in the run that relaxed the cell, so that side's mass is uncertain. No power factor is given for holes. The holes' conductivity mass is over 3 electron masses, so they would go only about an atomic spacing between collisions, and band transport doesn't describe them. No power factor is given for electrons. It would need the static permittivity and the elastic constants of this cell from DFT. The holes are so heavy that they may hop, and the Seebeck coefficient of a band then doesn't apply. The bands are taken as rigid, and as they are at 0 K. Whether the crystal can be doped so far, or survives these temperatures, isn't decided here.
